# Raman spectra of a single crystal: Y2V4Cu3O16, polymorph S4

The nominal charges in Y2V4Cu3O16 are Y +3, V +5, Cu +2 and O -2.

The modes are from r²SCAN+rVV10 with a Hubbard U of 3.47 eV on Cu, and the response to a field from HSE06, in our DFT code. The log of the vibrations tells of the spins and the U.

A single crystal shows a mode's Raman tensor entry by entry. With the laser polarised along i and the analyser along j, a line's area goes as the square of the entry ij, summed over a degenerate mode's partners, times (ν₀ − ν)⁴ (n + 1)/ν, as in a powder. The tensors are those calculated for the Raman spectrum, in the Cartesian axes of the relaxed cell, and are printed in its log.

The largest area is that of the mode at 864 cm⁻¹ (A) in the geometry zz, where the squared entry is 32.5423 Å⁴/amu. With that as 100, at 532 nm and 300 K, the areas are:

| cm⁻¹ | Symmetry | xx | yy | zz | yz | xz | xy |
| --- | --- | --- | --- | --- | --- | --- | --- |
| 68.4 | A | 21.3 | 2.0 | 15.9 | 2.3 | 0.5 | 20.4 |
| 95.8 | A | 0.6 | 0.3 | 2.9 | 0.0 | 0.4 | 0.0 |
| 105.2 | A | 1.2 | 0.1 | 0.1 | 0.1 | 0.0 | 0.0 |
| 109.0 | A | 1.5 | 0.4 | 7.1 | 3.8 | 0.4 | 0.4 |
| 113.7 | A | 0.0 | 0.1 | 2.9 | 2.7 | 0.8 | 1.1 |
| 127.3 | A | 8.4 | 3.0 | 10.4 | 1.0 | 0.4 | 0.2 |
| 133.1 | A | 9.5 | 5.8 | 7.7 | 2.4 | 1.3 | 0.3 |
| 140.0 | A | 9.7 | 1.0 | 0.3 | 0.4 | 0.2 | 0.2 |
| 143.0 | A | 4.2 | 0.4 | 0.0 | 0.0 | 0.2 | 0.1 |
| 148.7 | A | 0.6 | 2.1 | 2.9 | 0.0 | 1.3 | 2.3 |
| 153.9 | A | 2.5 | 0.4 | 0.1 | 0.4 | 0.0 | 0.0 |
| 163.8 | A | 3.6 | 0.4 | 0.6 | 0.2 | 3.0 | 3.4 |
| 167.0 | A | 10.5 | 10.5 | 0.9 | 0.0 | 2.1 | 0.6 |
| 173.4 | A | 0.0 | 0.3 | 3.1 | 0.1 | 0.0 | 0.5 |
| 183.2 | A | 0.3 | 0.0 | 2.3 | 0.1 | 0.0 | 0.1 |
| 188.3 | A | 1.6 | 0.5 | 0.8 | 1.6 | 0.1 | 0.1 |
| 195.9 | A | 5.2 | 11.9 | 11.4 | 0.2 | 0.0 | 0.7 |
| 199.0 | A | 2.3 | 0.2 | 0.0 | 0.2 | 1.0 | 1.4 |
| 208.2 | A | 0.0 | 3.0 | 8.7 | 0.4 | 0.1 | 0.6 |
| 213.1 | A | 0.0 | 0.0 | 2.8 | 1.9 | 0.9 | 0.1 |
| 215.9 | A | 6.2 | 0.8 | 2.4 | 0.3 | 1.2 | 1.4 |
| 219.6 | A | 0.1 | 0.2 | 15.3 | 4.3 | 1.1 | 0.0 |
| 226.0 | A | 3.3 | 4.1 | 1.2 | 0.7 | 1.1 | 0.6 |
| 227.6 | A | 0.1 | 0.6 | 6.5 | 0.3 | 0.1 | 0.2 |
| 241.6 | A | 0.2 | 0.4 | 0.7 | 1.6 | 1.1 | 3.1 |
| 248.9 | A | 0.2 | 7.4 | 0.1 | 0.0 | 0.1 | 0.1 |
| 262.7 | A | 1.5 | 5.3 | 0.0 | 0.0 | 0.6 | 0.1 |
| 264.4 | A | 0.0 | 0.3 | 1.6 | 0.4 | 0.4 | 1.3 |
| 268.3 | A | 5.9 | 6.1 | 3.3 | 0.1 | 3.6 | 0.2 |
| 279.9 | A | 0.0 | 0.9 | 2.1 | 3.3 | 1.0 | 0.0 |
| 281.9 | A | 0.5 | 4.9 | 0.4 | 0.2 | 1.0 | 0.1 |
| 285.3 | A | 2.1 | 3.2 | 3.5 | 2.7 | 0.1 | 1.3 |
| 292.4 | A | 0.1 | 0.0 | 0.8 | 1.5 | 0.8 | 0.3 |
| 303.7 | A | 2.9 | 7.4 | 3.4 | 0.1 | 0.2 | 0.5 |
| 309.7 | A | 1.3 | 7.1 | 0.0 | 0.3 | 0.2 | 0.2 |
| 312.5 | A | 3.7 | 8.1 | 3.9 | 1.3 | 0.1 | 7.2 |
| 332.8 | A | 5.4 | 0.3 | 0.1 | 0.0 | 0.9 | 0.0 |
| 337.5 | A | 13.7 | 17.6 | 0.5 | 10.1 | 0.1 | 0.2 |
| 352.1 | A | 1.5 | 25.0 | 5.4 | 23.7 | 5.3 | 0.0 |
| 359.6 | A | 0.0 | 2.0 | 4.6 | 0.4 | 2.4 | 0.2 |
| 366.8 | A | 5.4 | 1.2 | 5.5 | 0.7 | 2.8 | 0.8 |
| 369.6 | A | 7.0 | 6.4 | 0.0 | 1.1 | 0.5 | 0.0 |
| 385.3 | A | 50.8 | 3.4 | 11.0 | 1.1 | 7.2 | 3.8 |
| 390.7 | A | 2.0 | 0.6 | 12.1 | 4.0 | 3.4 | 2.8 |
| 409.6 | A | 11.1 | 0.2 | 1.1 | 1.8 | 2.5 | 1.3 |
| 414.7 | A | 3.7 | 0.3 | 4.3 | 0.0 | 1.3 | 3.6 |
| 418.0 | A | 1.6 | 3.8 | 2.3 | 1.6 | 0.3 | 0.4 |
| 430.8 | A | 0.5 | 2.7 | 1.5 | 0.2 | 5.5 | 0.0 |
| 435.6 | A | 0.4 | 2.7 | 10.9 | 0.1 | 0.0 | 0.0 |
| 446.5 | A | 0.4 | 1.7 | 0.7 | 0.4 | 0.8 | 1.0 |
| 466.8 | A | 0.2 | 0.1 | 0.4 | 0.6 | 0.0 | 0.0 |
| 481.9 | A | 0.7 | 0.2 | 2.0 | 0.4 | 1.0 | 0.6 |
| 490.2 | A | 0.3 | 0.1 | 0.2 | 0.1 | 0.8 | 0.1 |
| 524.5 | A | 2.9 | 0.9 | 2.3 | 0.5 | 1.9 | 1.3 |
| 547.8 | A | 0.0 | 0.5 | 1.2 | 1.0 | 0.0 | 0.0 |
| 566.5 | A | 0.1 | 0.6 | 0.0 | 0.7 | 0.0 | 0.0 |
| 717.9 | A | 1.5 | 2.4 | 1.0 | 0.0 | 0.0 | 0.5 |
| 720.1 | A | 0.3 | 0.9 | 0.9 | 2.1 | 0.0 | 5.9 |
| 734.1 | A | 0.0 | 1.1 | 0.2 | 0.9 | 0.5 | 0.3 |
| 745.7 | A | 0.8 | 3.6 | 4.5 | 0.0 | 1.2 | 0.8 |
| 747.8 | A | 0.8 | 2.2 | 0.9 | 0.2 | 0.0 | 0.8 |
| 763.8 | A | 0.2 | 3.9 | 0.6 | 0.0 | 0.0 | 3.6 |
| 769.6 | A | 1.3 | 3.6 | 1.5 | 0.0 | 0.0 | 5.7 |
| 780.3 | A | 6.8 | 7.3 | 2.6 | 0.0 | 0.9 | 0.3 |
| 784.1 | A | 2.1 | 0.9 | 5.7 | 0.5 | 3.4 | 0.1 |
| 806.4 | A | 12.3 | 23.0 | 22.2 | 0.0 | 1.0 | 0.9 |
| 812.0 | A | 1.0 | 0.0 | 1.0 | 0.6 | 4.5 | 0.4 |
| 832.5 | A | 23.5 | 13.3 | 9.0 | 0.0 | 2.3 | 1.1 |
| 849.0 | A | 6.9 | 1.5 | 3.0 | 0.2 | 0.0 | 0.1 |
| 864.1 | A | 72.4 | 61.5 | 100.0 | 0.0 | 0.0 | 0.2 |
| 913.0 | A | 2.4 | 0.2 | 0.2 | 1.0 | 2.2 | 0.1 |
| 958.8 | A | 19.9 | 13.4 | 35.1 | 0.8 | 7.6 | 0.2 |

The polar modes' values are for transverse waves, and a geometry that makes a longitudinal or an oblique wave would shift them.

The Raman tensors are static ones, which hold for a laser well below the crystal's electronic transitions. On its k-mesh, r²SCAN+rVV10+U gives a gap of 1.74 eV and a smallest direct gap of 1.77 eV. The HSE06 run for the field gives a gap of 3.06 eV on its own mesh. The laser's 2.33 eV lies within the range of these gaps, so the light may be absorbed, and the scattering may be resonant or nearly so.

These gaps are only a guide to where absorption starts, since semilocal functionals tend to make gaps too small, a k-mesh can miss the band edges, and excitons are left out. The modes' frequencies and symmetries don't depend on the laser, but the strengths are those of scattering far from resonance, and a spectrum measured with this laser may have different ones.

A band gap doesn't give the energies of any transitions within the d shell of Cu, which can lie below it. One near the laser's energy could change the lines' strengths.

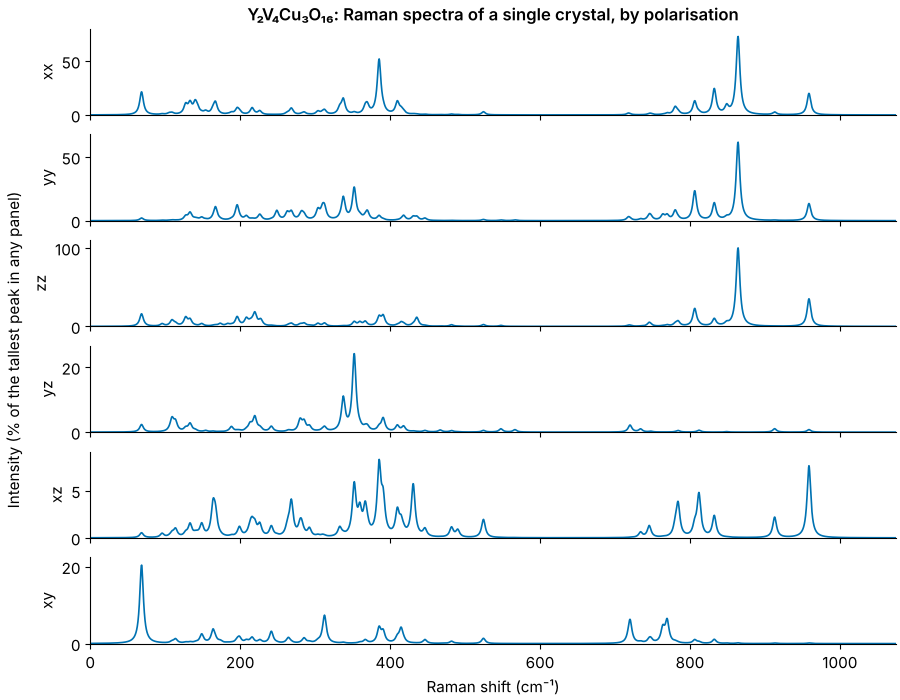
The Raman spectra of a single crystal of polymorph S4 of Y2V4Cu3O16 at 532 nm and 300 K, with resonance left out. Each panel's two letters are the Cartesian axes along which the incoming and the scattered light are polarised, and each has its own scale. Lines are drawn 6 cm⁻¹ wide.
